# Photoelasticity: KRbTa3AuO9, polymorph F1

The nominal charges in KRbTa3AuO9 are K +1, Rb +1, Ta +5, Au +1 and O -2.

## Ordering F1-1 (P-1)

It stands for 68% of the polymorph at 300 K. Its modes are its own, so what follows isn't averaged with other orderings.

The modes are from r²SCAN+rVV10, and the response to a field from r²SCAN, in our DFT code.

A strain changes the refractive indices. The photoelastic tensor p is the slope of the inverse of ε∞ against the strain.

The relaxed cell was strained in each of the six ways, in both senses, with the atoms held at their fractional places. The stress in GPa, positive in tension, and the forces in eV/Å are from r²SCAN+rVV10 on a mesh of 4×3×3 k-points. ε∞ is from r²SCAN on a mesh of 3×3×2. Shears are engineering strains, and tensors are listed as xx, yy, zz, yz, xz and xy. Our DFT code returned:

```
strain xx +1%
stress 2.3101 1.1943 1.2459 0.0546 -0.0591 0.0707
ε∞ 4.027185 3.889032 3.919664 0.020025 -0.023434 0.037474
O1 0.20007 0.03729 -0.01128
O2 0.07466 -0.09822 0.05756
O3 -0.03218 -0.00538 0.04329
O4 -0.00697 0.01059 -0.04205
O5 0.03489 0.04990 0.02121
O6 0.06115 0.04636 -0.10710
O7 -0.03615 -0.10379 -0.06564
O8 -0.02475 -0.00629 0.05181
O9 0.06036 -0.04833 -0.07203
O10 0.05537 0.06529 0.00560
O11 -0.10821 0.15845 -0.04026
O12 -0.12569 -0.03412 0.03277
O13 0.12569 0.03412 -0.03277
O14 0.10821 -0.15845 0.04026
O15 -0.06036 0.04833 0.07203
O16 -0.05537 -0.06529 -0.00560
O17 0.03615 0.10379 0.06564
O18 0.02475 0.00629 -0.05181
O19 -0.03489 -0.04990 -0.02121
O20 -0.06115 -0.04636 0.10710
O21 0.03218 0.00538 -0.04329
O22 0.00697 -0.01059 0.04205
O23 -0.07466 0.09822 -0.05756
O24 -0.20007 -0.03729 0.01128
O25 0.11916 -0.01343 -0.01079
O26 0.06925 -0.03966 0.02699
O27 0.04788 -0.03497 -0.03787
O28 -0.02692 -0.00964 -0.00034
O29 0.06177 0.11505 -0.00275
O30 0.09307 0.06694 -0.09188
O31 -0.06177 -0.11505 0.00275
O32 -0.09307 -0.06694 0.09188
O33 -0.04788 0.03497 0.03787
O34 0.02692 0.00964 0.00034
O35 -0.06925 0.03966 -0.02699
O36 -0.11916 0.01343 0.01079
K1 0.00038 0.01392 -0.00278
K2 -0.00038 -0.01392 0.00278
K3 -0.00995 -0.01625 -0.02684
K4 0.00995 0.01625 0.02684
Rb1 -0.00193 -0.01492 0.00756
Rb2 -0.00715 -0.01584 0.01413
Rb3 0.00715 0.01584 -0.01413
Rb4 0.00193 0.01492 -0.00756
Ta1 0.01069 -0.09429 0.04770
Ta2 -0.00325 -0.03099 -0.10743
Ta3 0.00325 0.03099 0.10743
Ta4 -0.03093 0.01170 -0.01704
Ta5 0.03093 -0.01170 0.01704
Ta6 -0.03146 -0.05066 0.00551
Ta7 -0.03923 0.03952 0.05865
Ta8 -0.01069 0.09429 -0.04770
Ta9 0.01762 -0.04971 0.06988
Ta10 0.03923 -0.03952 -0.05865
Ta11 0.03146 0.05066 -0.00551
Ta12 -0.01762 0.04971 -0.06988
Au1 -0.00496 0.02012 0.03815
Au2 0.00496 -0.02012 -0.03815
Au3 0.06433 -0.00836 0.00942
Au4 -0.06433 0.00836 -0.00942

strain xx -1%
stress -2.3994 -1.2715 -1.3425 -0.0703 0.0696 -0.0817
ε∞ 3.994133 3.911072 3.942627 0.020284 -0.023877 0.036824
O1 -0.20616 -0.04121 0.01217
O2 -0.07495 0.09971 -0.05658
O3 0.03066 0.00630 -0.04326
O4 0.00446 -0.01158 0.04421
O5 -0.03950 -0.05627 -0.02395
O6 -0.06788 -0.04689 0.11392
O7 0.03774 0.10996 0.07061
O8 0.03023 0.00676 -0.05779
O9 -0.06493 0.05099 0.07716
O10 -0.05685 -0.06910 -0.00548
O11 0.10892 -0.16326 0.04081
O12 0.13260 0.03532 -0.03466
O13 -0.13260 -0.03532 0.03466
O14 -0.10892 0.16326 -0.04081
O15 0.06493 -0.05099 -0.07716
O16 0.05685 0.06910 0.00548
O17 -0.03774 -0.10996 -0.07061
O18 -0.03023 -0.00676 0.05779
O19 0.03950 0.05627 0.02395
O20 0.06788 0.04689 -0.11392
O21 -0.03066 -0.00630 0.04326
O22 -0.00446 0.01158 -0.04421
O23 0.07495 -0.09971 0.05658
O24 0.20616 0.04121 -0.01217
O25 -0.12427 0.01175 0.01420
O26 -0.06879 0.04156 -0.02774
O27 -0.04918 0.03683 0.03990
O28 0.02873 0.01305 0.00163
O29 -0.07101 -0.12074 -0.00185
O30 -0.10414 -0.06902 0.10143
O31 0.07101 0.12074 0.00185
O32 0.10414 0.06902 -0.10143
O33 0.04918 -0.03683 -0.03990
O34 -0.02873 -0.01305 -0.00163
O35 0.06879 -0.04156 0.02774
O36 0.12427 -0.01175 -0.01420
K1 0.00115 -0.01671 0.00361
K2 -0.00115 0.01671 -0.00361
K3 0.01123 0.01719 0.02943
K4 -0.01123 -0.01719 -0.02943
Rb1 0.00045 0.01559 -0.00735
Rb2 0.00598 0.01792 -0.01542
Rb3 -0.00598 -0.01792 0.01542
Rb4 -0.00045 -0.01559 0.00735
Ta1 -0.01943 0.10023 -0.05546
Ta2 -0.00174 0.03465 0.11156
Ta3 0.00174 -0.03465 -0.11156
Ta4 0.03880 -0.01563 0.01678
Ta5 -0.03880 0.01563 -0.01678
Ta6 0.02665 0.05195 -0.00604
Ta7 0.03651 -0.04223 -0.06205
Ta8 0.01943 -0.10023 0.05546
Ta9 -0.02488 0.04980 -0.07466
Ta10 -0.03651 0.04223 0.06205
Ta11 -0.02665 -0.05195 0.00604
Ta12 0.02488 -0.04980 0.07466
Au1 0.00522 -0.02133 -0.04052
Au2 -0.00522 0.02133 0.04052
Au3 -0.06677 0.00986 -0.00990
Au4 0.06677 -0.00986 0.00990

strain yy +1%
stress 1.1846 2.9522 1.0502 -0.2420 0.2137 0.0152
ε∞ 4.004543 3.915052 3.927718 0.022607 -0.027038 0.042852
O1 0.05344 0.18302 0.01754
O2 0.08963 -0.33594 0.21308
O3 -0.02237 -0.00383 0.01727
O4 -0.03912 -0.00151 -0.02634
O5 -0.02376 0.16164 0.02089
O6 -0.05339 0.18328 -0.10443
O7 0.05659 -0.26966 0.00755
O8 0.06643 -0.04465 0.01222
O9 0.01716 -0.00300 -0.02156
O10 0.09122 0.13384 0.02056
O11 -0.19521 0.50465 -0.06889
O12 -0.00102 -0.18945 0.01596
O13 0.00102 0.18945 -0.01596
O14 0.19521 -0.50465 0.06889
O15 -0.01716 0.00300 0.02156
O16 -0.09122 -0.13384 -0.02056
O17 -0.05659 0.26966 -0.00755
O18 -0.06643 0.04465 -0.01222
O19 0.02376 -0.16164 -0.02089
O20 0.05339 -0.18328 0.10443
O21 0.02237 0.00383 -0.01727
O22 0.03912 0.00151 0.02634
O23 -0.08963 0.33594 -0.21308
O24 -0.05344 -0.18302 -0.01754
O25 -0.02229 0.02866 0.06799
O26 0.13915 -0.15044 0.09934
O27 -0.00694 -0.02455 0.00741
O28 -0.05666 -0.02931 0.00227
O29 -0.01128 0.24118 -0.06302
O30 -0.03713 0.23710 -0.07024
O31 0.01128 -0.24118 0.06302
O32 0.03713 -0.23710 0.07024
O33 0.00694 0.02455 -0.00741
O34 0.05666 0.02931 -0.00227
O35 -0.13915 0.15044 -0.09934
O36 0.02229 -0.02866 -0.06799
K1 -0.00395 0.01174 0.01662
K2 0.00395 -0.01174 -0.01662
K3 0.02478 0.01611 0.00125
K4 -0.02478 -0.01611 -0.00125
Rb1 -0.02323 0.01796 0.00812
Rb2 -0.00680 -0.00741 -0.02691
Rb3 0.00680 0.00741 0.02691
Rb4 0.02323 -0.01796 -0.00812
Ta1 -0.03383 0.11798 -0.30108
Ta2 -0.19730 -0.02969 -0.03544
Ta3 0.19730 0.02969 0.03544
Ta4 0.14536 -0.40762 0.15524
Ta5 -0.14536 0.40762 -0.15524
Ta6 -0.12833 -0.10093 0.01328
Ta7 0.12457 0.05512 -0.08207
Ta8 0.03383 -0.11798 0.30108
Ta9 0.00251 0.11376 -0.20808
Ta10 -0.12457 -0.05512 0.08207
Ta11 0.12833 0.10093 -0.01328
Ta12 -0.00251 -0.11376 0.20808
Au1 -0.01282 0.02726 0.04331
Au2 0.01282 -0.02726 -0.04331
Au3 0.04316 -0.02909 0.02011
Au4 -0.04316 0.02909 -0.02011

strain yy -1%
stress -1.2820 -3.1324 -1.1313 0.2835 -0.2409 -0.0024
ε∞ 4.016369 3.885822 3.934321 0.017504 -0.019967 0.031387
O1 -0.05195 -0.19553 -0.01882
O2 -0.09491 0.35032 -0.22723
O3 0.02174 0.00392 -0.01652
O4 0.03570 -0.00290 0.02659
O5 0.03218 -0.16496 -0.02246
O6 0.06483 -0.19884 0.10895
O7 -0.06802 0.28318 -0.01099
O8 -0.07942 0.05206 -0.01150
O9 -0.02058 -0.00148 0.02279
O10 -0.09813 -0.14142 -0.02282
O11 0.21656 -0.54415 0.07634
O12 -0.00068 0.20016 -0.01715
O13 0.00068 -0.20016 0.01715
O14 -0.21656 0.54415 -0.07634
O15 0.02058 0.00148 -0.02279
O16 0.09813 0.14142 0.02282
O17 0.06802 -0.28318 0.01099
O18 0.07942 -0.05206 0.01150
O19 -0.03218 0.16496 0.02246
O20 -0.06483 0.19884 -0.10895
O21 -0.02174 -0.00392 0.01652
O22 -0.03570 0.00290 -0.02659
O23 0.09491 -0.35032 0.22723
O24 0.05195 0.19553 0.01882
O25 0.03048 -0.02908 -0.07310
O26 -0.15233 0.15643 -0.10656
O27 0.00829 0.02323 -0.00665
O28 0.05793 0.02880 -0.00327
O29 0.01468 -0.24567 0.06695
O30 0.04682 -0.25844 0.07498
O31 -0.01468 0.24567 -0.06695
O32 -0.04682 0.25844 -0.07498
O33 -0.00829 -0.02323 0.00665
O34 -0.05793 -0.02880 0.00327
O35 0.15233 -0.15643 0.10656
O36 -0.03048 0.02908 0.07310
K1 0.00372 -0.01535 -0.01871
K2 -0.00372 0.01535 0.01871
K3 -0.02786 -0.02017 -0.00111
K4 0.02786 0.02017 0.00111
Rb1 0.02373 -0.01835 -0.00793
Rb2 0.00644 0.00878 0.02804
Rb3 -0.00644 -0.00878 -0.02804
Rb4 -0.02373 0.01835 0.00793
Ta1 0.04350 -0.12227 0.31518
Ta2 0.20677 0.02885 0.04252
Ta3 -0.20677 -0.02885 -0.04252
Ta4 -0.16536 0.43810 -0.16407
Ta5 0.16536 -0.43810 0.16407
Ta6 0.13056 0.09374 -0.01195
Ta7 -0.13461 -0.05070 0.07949
Ta8 -0.04350 0.12227 -0.31518
Ta9 0.00593 -0.12063 0.22067
Ta10 0.13461 0.05070 -0.07949
Ta11 -0.13056 -0.09374 0.01195
Ta12 -0.00593 0.12063 -0.22067
Au1 0.01354 -0.02829 -0.04369
Au2 -0.01354 0.02829 0.04369
Au3 -0.04412 0.03036 -0.02135
Au4 0.04412 -0.03036 0.02135

strain zz +1%
stress 1.2431 1.0576 2.5535 -0.0664 -0.2564 0.0286
ε∞ 4.001436 3.890515 3.945806 0.021124 -0.024677 0.039064
O1 0.09522 0.04614 -0.12629
O2 0.06216 -0.17589 0.16898
O3 -0.07914 -0.04397 0.08938
O4 -0.02638 -0.02655 -0.03744
O5 -0.01725 0.03968 0.02158
O6 0.04331 0.02870 -0.21287
O7 -0.05025 -0.06357 -0.11952
O8 -0.03603 -0.03766 0.16362
O9 0.09762 -0.05749 -0.09025
O10 0.00775 -0.00907 -0.03705
O11 -0.03812 0.05760 -0.01312
O12 -0.03835 -0.05058 0.13292
O13 0.03835 0.05058 -0.13292
O14 0.03812 -0.05760 0.01312
O15 -0.09762 0.05749 0.09025
O16 -0.00775 0.00907 0.03705
O17 0.05025 0.06357 0.11952
O18 0.03603 0.03766 -0.16362
O19 0.01725 -0.03968 -0.02158
O20 -0.04331 -0.02870 0.21287
O21 0.07914 0.04397 -0.08938
O22 0.02638 0.02655 0.03744
O23 -0.06216 0.17589 -0.16898
O24 -0.09522 -0.04614 0.12629
O25 0.04414 -0.00741 -0.10582
O26 0.05451 -0.09489 0.12495
O27 0.01139 -0.08042 -0.02518
O28 -0.01483 -0.00293 0.00150
O29 -0.00477 0.13166 -0.02457
O30 0.07293 0.01502 -0.18467
O31 0.00477 -0.13166 0.02457
O32 -0.07293 -0.01502 0.18467
O33 -0.01139 0.08042 0.02518
O34 0.01483 0.00293 -0.00150
O35 -0.05451 0.09489 -0.12495
O36 -0.04414 0.00741 0.10582
K1 -0.00204 0.00699 -0.01200
K2 0.00204 -0.00699 0.01200
K3 -0.01637 -0.02770 0.00000
K4 0.01637 0.02770 0.00000
Rb1 0.00821 0.00313 0.01381
Rb2 0.02653 0.00150 0.01202
Rb3 -0.02653 -0.00150 -0.01202
Rb4 -0.00821 -0.00313 -0.01381
Ta1 -0.05123 0.11328 0.04892
Ta2 0.13758 0.00411 -0.12676
Ta3 -0.13758 -0.00411 0.12676
Ta4 -0.03414 0.12123 -0.13144
Ta5 0.03414 -0.12123 0.13144
Ta6 0.09480 0.00389 0.06684
Ta7 -0.21218 -0.02934 0.12951
Ta8 0.05123 -0.11328 -0.04892
Ta9 -0.06863 0.09026 0.09663
Ta10 0.21218 0.02934 -0.12951
Ta11 -0.09480 -0.00389 -0.06684
Ta12 0.06863 -0.09026 -0.09663
Au1 0.00927 0.02593 0.05011
Au2 -0.00927 -0.02593 -0.05011
Au3 0.02741 -0.00638 0.00854
Au4 -0.02741 0.00638 -0.00854

strain zz -1%
stress -1.3457 -1.1235 -2.6814 0.0546 0.3007 -0.0289
ε∞ 4.019689 3.909641 3.916908 0.019063 -0.022793 0.035080
O1 -0.10813 -0.04842 0.13513
O2 -0.06329 0.18318 -0.17071
O3 0.08365 0.04824 -0.09330
O4 0.02584 0.02807 0.03837
O5 0.01920 -0.04374 -0.02082
O6 -0.04812 -0.02821 0.21706
O7 0.05517 0.06599 0.12816
O8 0.04143 0.03957 -0.16832
O9 -0.10822 0.06149 0.09551
O10 -0.00651 0.01032 0.04045
O11 0.03997 -0.05943 0.01129
O12 0.04701 0.05092 -0.13928
O13 -0.04701 -0.05092 0.13928
O14 -0.03997 0.05943 -0.01129
O15 0.10822 -0.06149 -0.09551
O16 0.00651 -0.01032 -0.04045
O17 -0.05517 -0.06599 -0.12816
O18 -0.04143 -0.03957 0.16832
O19 -0.01920 0.04374 0.02082
O20 0.04812 0.02821 -0.21706
O21 -0.08365 -0.04824 0.09330
O22 -0.02584 -0.02807 -0.03837
O23 0.06329 -0.18318 0.17071
O24 0.10813 0.04842 -0.13513
O25 -0.04961 0.00722 0.11651
O26 -0.05498 0.10068 -0.12874
O27 -0.01049 0.08727 0.02470
O28 0.01524 0.00433 -0.00195
O29 0.00470 -0.13790 0.02470
O30 -0.07983 -0.01305 0.19157
O31 -0.00470 0.13790 -0.02470
O32 0.07983 0.01305 -0.19157
O33 0.01049 -0.08727 -0.02470
O34 -0.01524 -0.00433 0.00195
O35 0.05498 -0.10068 0.12874
O36 0.04961 -0.00722 -0.11651
K1 0.00318 -0.00866 0.01424
K2 -0.00318 0.00866 -0.01424
K3 0.01844 0.02944 -0.00062
K4 -0.01844 -0.02944 0.00062
Rb1 -0.01012 -0.00306 -0.01526
Rb2 -0.02905 -0.00189 -0.01478
Rb3 0.02905 0.00189 0.01478
Rb4 0.01012 0.00306 0.01526
Ta1 0.05607 -0.11815 -0.05989
Ta2 -0.15203 -0.00503 0.12914
Ta3 0.15203 0.00503 -0.12914
Ta4 0.03608 -0.12575 0.14003
Ta5 -0.03608 0.12575 -0.14003
Ta6 -0.10548 -0.01340 -0.07592
Ta7 0.22565 0.03324 -0.13735
Ta8 -0.05607 0.11815 0.05989
Ta9 0.07776 -0.09836 -0.10492
Ta10 -0.22565 -0.03324 0.13735
Ta11 0.10548 0.01340 0.07592
Ta12 -0.07776 0.09836 0.10492
Au1 -0.01061 -0.02788 -0.05387
Au2 0.01061 0.02788 0.05387
Au3 -0.02802 0.00650 -0.00828
Au4 0.02802 -0.00650 0.00828

strain yz +2%
stress 0.0805 -0.5978 -0.1672 1.9664 0.0845 0.4165
ε∞ 4.005871 3.896034 3.928667 0.039822 -0.022558 0.030945
O1 -0.00214 -0.00208 0.16185
O2 -0.10784 0.40908 -0.34976
O3 0.04683 0.01490 -0.07250
O4 -0.02002 0.02312 -0.04917
O5 0.15254 0.06016 0.14918
O6 0.10225 -0.25174 0.06914
O7 -0.14358 0.00956 -0.19776
O8 -0.09538 0.11442 -0.05561
O9 0.01165 -0.00408 -0.03800
O10 0.04823 0.06164 -0.02378
O11 0.08076 -0.18389 0.07079
O12 -0.10148 0.05805 -0.16916
O13 0.10148 -0.05805 0.16916
O14 -0.08076 0.18389 -0.07079
O15 -0.01165 0.00408 0.03800
O16 -0.04823 -0.06164 0.02378
O17 0.14358 -0.00956 0.19776
O18 0.09538 -0.11442 0.05561
O19 -0.15254 -0.06016 -0.14918
O20 -0.10225 0.25174 -0.06914
O21 -0.04683 -0.01490 0.07250
O22 0.02002 -0.02312 0.04917
O23 0.10784 -0.40908 0.34976
O24 0.00214 0.00208 -0.16185
O25 0.12368 0.10097 0.04615
O26 -0.15234 0.19207 -0.19053
O27 0.05933 0.01111 -0.11117
O28 -0.03333 0.02949 -0.00073
O29 0.15493 -0.11462 0.30734
O30 0.02919 -0.18030 0.07885
O31 -0.15493 0.11462 -0.30734
O32 -0.02919 0.18030 -0.07885
O33 -0.05933 -0.01111 0.11117
O34 0.03333 -0.02949 0.00073
O35 0.15234 -0.19207 0.19053
O36 -0.12368 -0.10097 -0.04615
K1 -0.03292 0.05353 -0.00366
K2 0.03292 -0.05353 0.00366
K3 0.01596 0.00404 -0.05967
K4 -0.01596 -0.00404 0.05967
Rb1 0.00416 0.00147 0.01176
Rb2 0.03671 -0.05019 0.03087
Rb3 -0.03671 0.05019 -0.03087
Rb4 -0.00416 -0.00147 -0.01176
Ta1 -0.00270 -0.68072 0.31875
Ta2 -0.17281 -0.24017 -0.01241
Ta3 0.17281 0.24017 0.01241
Ta4 -0.07717 0.35646 0.09328
Ta5 0.07717 -0.35646 -0.09328
Ta6 -0.25172 -0.09401 -0.02982
Ta7 0.25079 0.01688 0.10454
Ta8 0.00270 0.68072 -0.31875
Ta9 -0.08062 -0.48313 0.22122
Ta10 -0.25079 -0.01688 -0.10454
Ta11 0.25172 0.09401 0.02982
Ta12 0.08062 0.48313 -0.22122
Au1 -0.01343 0.00088 -0.00379
Au2 0.01343 -0.00088 0.00379
Au3 -0.02058 0.06439 -0.03813
Au4 0.02058 -0.06439 0.03813

strain yz -2%
stress -0.1686 0.4526 0.0753 -1.9370 -0.1149 -0.4239
ε∞ 4.015803 3.905573 3.934751 0.000137 -0.024787 0.043080
O1 -0.00299 -0.00721 -0.15931
O2 0.09436 -0.36991 0.32244
O3 -0.04670 -0.01466 0.07379
O4 0.02297 -0.02081 0.05073
O5 -0.14048 -0.06101 -0.14867
O6 -0.09592 0.24701 -0.06154
O7 0.13924 -0.00691 0.19432
O8 0.08358 -0.11771 0.05615
O9 -0.01376 0.00726 0.03792
O10 -0.05053 -0.06616 0.02653
O11 -0.07781 0.18053 -0.07723
O12 0.10402 -0.05151 0.16474
O13 -0.10402 0.05151 -0.16474
O14 0.07781 -0.18053 0.07723
O15 0.01376 -0.00726 -0.03792
O16 0.05053 0.06616 -0.02653
O17 -0.13924 0.00691 -0.19432
O18 -0.08358 0.11771 -0.05615
O19 0.14048 0.06101 0.14867
O20 0.09592 -0.24701 0.06154
O21 0.04670 0.01466 -0.07379
O22 -0.02297 0.02081 -0.05073
O23 -0.09436 0.36991 -0.32244
O24 0.00299 0.00721 0.15931
O25 -0.11567 -0.09687 -0.04520
O26 0.13408 -0.17158 0.16914
O27 -0.05998 -0.00943 0.11482
O28 0.03339 -0.03026 -0.00347
O29 -0.14532 0.09781 -0.29721
O30 -0.02868 0.17633 -0.07434
O31 0.14532 -0.09781 0.29721
O32 0.02868 -0.17633 0.07434
O33 0.05998 0.00943 -0.11482
O34 -0.03339 0.03026 0.00347
O35 -0.13408 0.17158 -0.16914
O36 0.11567 0.09687 0.04520
K1 0.03356 -0.05403 0.00164
K2 -0.03356 0.05403 -0.00164
K3 -0.01589 0.00075 0.05820
K4 0.01589 -0.00075 -0.05820
Rb1 -0.00458 -0.00290 -0.01074
Rb2 -0.03836 0.05171 -0.02506
Rb3 0.03836 -0.05171 0.02506
Rb4 0.00458 0.00290 0.01074
Ta1 0.01037 0.65571 -0.29466
Ta2 0.17799 0.24923 -0.00537
Ta3 -0.17799 -0.24923 0.00537
Ta4 0.06932 -0.36376 -0.09003
Ta5 -0.06932 0.36376 0.09003
Ta6 0.25054 0.10815 0.02137
Ta7 -0.25214 -0.02523 -0.07594
Ta8 -0.01037 -0.65571 0.29466
Ta9 0.09438 0.46396 -0.20330
Ta10 0.25214 0.02523 0.07594
Ta11 -0.25054 -0.10815 -0.02137
Ta12 -0.09438 -0.46396 0.20330
Au1 0.01456 -0.00324 -0.00071
Au2 -0.01456 0.00324 0.00071
Au3 0.02119 -0.06179 0.03781
Au4 -0.02119 0.06179 -0.03781

strain xz +2%
stress -0.2224 0.4034 -0.6655 0.0927 2.6072 0.2181
ε∞ 4.011132 3.899363 3.934263 0.021698 -0.010214 0.035301
O1 -0.06659 0.01100 0.23480
O2 0.06653 -0.13165 0.13268
O3 0.15349 0.06341 -0.12593
O4 -0.12740 -0.06752 -0.03886
O5 0.06358 0.14327 -0.05557
O6 -0.26737 0.13733 0.10419
O7 -0.12617 -0.18660 -0.08883
O8 0.16036 -0.11100 -0.06054
O9 -0.23078 0.08308 0.17450
O10 0.05695 0.05402 -0.03628
O11 -0.07328 0.09776 -0.05117
O12 0.10817 -0.11753 -0.16026
O13 -0.10817 0.11753 0.16026
O14 0.07328 -0.09776 0.05117
O15 0.23078 -0.08308 -0.17450
O16 -0.05695 -0.05402 0.03628
O17 0.12617 0.18660 0.08883
O18 -0.16036 0.11100 0.06054
O19 -0.06358 -0.14327 0.05557
O20 0.26737 -0.13733 -0.10419
O21 -0.15349 -0.06341 0.12593
O22 0.12740 0.06752 0.03886
O23 -0.06653 0.13165 -0.13268
O24 0.06659 -0.01100 -0.23480
O25 -0.04096 0.12691 0.14242
O26 0.01664 -0.20719 0.13002
O27 -0.02166 0.12174 0.07391
O28 -0.04886 -0.01002 0.02486
O29 0.01496 0.18604 -0.04698
O30 -0.24624 0.05104 0.12860
O31 -0.01496 -0.18604 0.04698
O32 0.24624 -0.05104 -0.12860
O33 0.02166 -0.12174 -0.07391
O34 0.04886 0.01002 -0.02486
O35 -0.01664 0.20719 -0.13002
O36 0.04096 -0.12691 -0.14242
K1 -0.00348 -0.05071 -0.00864
K2 0.00348 0.05071 0.00864
K3 -0.04953 0.03536 -0.04611
K4 0.04953 -0.03536 0.04611
Rb1 0.01930 0.00558 0.01123
Rb2 0.02264 0.03846 0.04839
Rb3 -0.02264 -0.03846 -0.04839
Rb4 -0.01930 -0.00558 -0.01123
Ta1 0.09194 0.13987 -0.24015
Ta2 -0.43042 -0.27128 0.43601
Ta3 0.43042 0.27128 -0.43601
Ta4 0.00013 -0.17916 0.00225
Ta5 -0.00013 0.17916 -0.00225
Ta6 -0.14112 -0.51681 0.25796
Ta7 0.27713 0.39506 -0.57978
Ta8 -0.09194 -0.13987 0.24015
Ta9 0.17680 -0.02498 -0.37411
Ta10 -0.27713 -0.39506 0.57978
Ta11 0.14112 0.51681 -0.25796
Ta12 -0.17680 0.02498 0.37411
Au1 0.07027 0.01891 -0.02606
Au2 -0.07027 -0.01891 0.02606
Au3 0.00506 -0.01181 0.02858
Au4 -0.00506 0.01181 -0.02858

strain xz -2%
stress 0.0349 -0.5053 0.4500 -0.1066 -2.5524 -0.2273
ε∞ 4.009869 3.901162 3.928671 0.018565 -0.037039 0.038781
O1 0.04201 -0.01236 -0.22545
O2 -0.06730 0.13859 -0.13501
O3 -0.14270 -0.05460 0.11353
O4 0.13108 0.07209 0.04080
O5 -0.06450 -0.15110 0.05165
O6 0.25438 -0.13301 -0.08893
O7 0.13997 0.19702 0.11435
O8 -0.14990 0.10416 0.04672
O9 0.20722 -0.07195 -0.15425
O10 -0.05673 -0.05327 0.04225
O11 0.07681 -0.10341 0.05300
O12 -0.09367 0.11628 0.15562
O13 0.09367 -0.11628 -0.15562
O14 -0.07681 0.10341 -0.05300
O15 -0.20722 0.07195 0.15425
O16 0.05673 0.05327 -0.04225
O17 -0.13997 -0.19702 -0.11435
O18 0.14990 -0.10416 -0.04672
O19 0.06450 0.15110 -0.05165
O20 -0.25438 0.13301 0.08893
O21 0.14270 0.05460 -0.11353
O22 -0.13108 -0.07209 -0.04080
O23 0.06730 -0.13859 0.13501
O24 -0.04201 0.01236 0.22545
O25 0.03093 -0.11881 -0.13235
O26 -0.01663 0.21163 -0.13324
O27 0.01999 -0.10382 -0.07001
O28 0.04967 0.01025 -0.02730
O29 -0.02445 -0.20438 0.04391
O30 0.22316 -0.04621 -0.10638
O31 0.02445 0.20438 -0.04391
O32 -0.22316 0.04621 0.10638
O33 -0.01999 0.10382 0.07001
O34 -0.04967 -0.01025 0.02730
O35 0.01663 -0.21163 0.13324
O36 -0.03093 0.11881 0.13235
K1 0.00305 0.04821 0.00850
K2 -0.00305 -0.04821 -0.00850
K3 0.05236 -0.03163 0.05091
K4 -0.05236 0.03163 -0.05091
Rb1 -0.02206 -0.00597 -0.01351
Rb2 -0.02301 -0.03695 -0.05137
Rb3 0.02301 0.03695 0.05137
Rb4 0.02206 0.00597 0.01351
Ta1 -0.10873 -0.13750 0.20410
Ta2 0.39435 0.27568 -0.41764
Ta3 -0.39435 -0.27568 0.41764
Ta4 0.02669 0.15271 0.02185
Ta5 -0.02669 -0.15271 -0.02185
Ta6 0.12336 0.51741 -0.25778
Ta7 -0.24814 -0.39540 0.55866
Ta8 0.10873 0.13750 -0.20410
Ta9 -0.17820 0.01970 0.34264
Ta10 0.24814 0.39540 -0.55866
Ta11 -0.12336 -0.51741 0.25778
Ta12 0.17820 -0.01970 -0.34264
Au1 -0.07273 -0.01560 0.02173
Au2 0.07273 0.01560 -0.02173
Au3 -0.00893 0.01066 -0.03341
Au4 0.00893 -0.01066 0.03341

strain xy +2%
stress 0.0891 -0.0806 0.0123 0.4191 0.2040 2.2954
ε∞ 4.006597 3.900144 3.923999 0.016357 -0.023944 0.053438
O1 0.13723 0.10857 0.03788
O2 -0.13573 0.23090 -0.16108
O3 0.03775 0.00280 -0.01206
O4 -0.03547 0.03274 -0.04723
O5 0.13785 -0.11172 0.14916
O6 0.09034 -0.21746 0.15095
O7 -0.27720 0.17780 -0.16003
O8 0.00181 0.18478 -0.09347
O9 -0.07451 -0.04116 0.04925
O10 0.13517 0.12351 -0.00663
O11 0.26190 -0.47712 0.07357
O12 -0.14046 -0.02644 -0.11730
O13 0.14046 0.02644 0.11730
O14 -0.26190 0.47712 -0.07357
O15 0.07451 0.04116 -0.04925
O16 -0.13517 -0.12351 0.00663
O17 0.27720 -0.17780 0.16003
O18 -0.00181 -0.18478 0.09347
O19 -0.13785 0.11172 -0.14916
O20 -0.09034 0.21746 -0.15095
O21 -0.03775 -0.00280 0.01206
O22 0.03547 -0.03274 0.04723
O23 0.13573 -0.23090 0.16108
O24 -0.13723 -0.10857 -0.03788
O25 0.03567 -0.01769 0.10152
O26 -0.03757 0.37882 -0.21348
O27 -0.03942 0.02616 0.05375
O28 -0.09881 -0.00737 -0.00928
O29 0.26631 -0.07969 0.20693
O30 0.12024 -0.20570 0.04551
O31 -0.26631 0.07969 -0.20693
O32 -0.12024 0.20570 -0.04551
O33 0.03942 -0.02616 -0.05375
O34 0.09881 0.00737 0.00928
O35 0.03757 -0.37882 0.21348
O36 -0.03567 0.01769 -0.10152
K1 0.01959 0.02351 -0.03270
K2 -0.01959 -0.02351 0.03270
K3 -0.03640 0.05705 0.00839
K4 0.03640 -0.05705 -0.00839
Rb1 -0.01465 -0.03838 0.01039
Rb2 -0.02332 -0.02666 0.05933
Rb3 0.02332 0.02666 -0.05933
Rb4 0.01465 0.03838 -0.01039
Ta1 -0.22662 -0.34360 0.21101
Ta2 -0.07472 -0.56994 -0.07903
Ta3 0.07472 0.56994 0.07903
Ta4 0.04508 0.61594 -0.08313
Ta5 -0.04508 -0.61594 0.08313
Ta6 -0.22561 -0.33606 -0.25429
Ta7 0.22842 0.33469 0.21249
Ta8 0.22662 0.34360 -0.21101
Ta9 -0.17446 -0.35393 0.02301
Ta10 -0.22842 -0.33469 -0.21249
Ta11 0.22561 0.33606 0.25429
Ta12 0.17446 0.35393 -0.02301
Au1 0.03100 0.00958 0.00962
Au2 -0.03100 -0.00958 -0.00962
Au3 -0.00087 0.03789 -0.01030
Au4 0.00087 -0.03789 0.01030

strain xy -2%
stress -0.2155 -0.1159 -0.1036 -0.4216 -0.2415 -2.2988
ε∞ 4.015298 3.901966 3.939034 0.023609 -0.023362 0.021144
O1 -0.13794 -0.11316 -0.04264
O2 0.13461 -0.21896 0.15437
O3 -0.03719 -0.00255 0.01191
O4 0.03464 -0.03535 0.05164
O5 -0.13227 0.11105 -0.15679
O6 -0.08314 0.19692 -0.13869
O7 0.26083 -0.16020 0.15448
O8 -0.01279 -0.18362 0.09708
O9 0.07248 0.04129 -0.04918
O10 -0.15090 -0.14628 0.00257
O11 -0.25078 0.43944 -0.06517
O12 0.13813 0.03471 0.11710
O13 -0.13813 -0.03471 -0.11710
O14 0.25078 -0.43944 0.06517
O15 -0.07248 -0.04129 0.04918
O16 0.15090 0.14628 -0.00257
O17 -0.26083 0.16020 -0.15448
O18 0.01279 0.18362 -0.09708
O19 0.13227 -0.11105 0.15679
O20 0.08314 -0.19692 0.13869
O21 0.03719 0.00255 -0.01191
O22 -0.03464 0.03535 -0.05164
O23 -0.13461 0.21896 -0.15437
O24 0.13794 0.11316 0.04264
O25 -0.03101 0.02715 -0.11350
O26 0.03086 -0.37814 0.20910
O27 0.03878 -0.02638 -0.05145
O28 0.10891 0.01461 0.00992
O29 -0.26399 0.06820 -0.20244
O30 -0.11128 0.18282 -0.04342
O31 0.26399 -0.06820 0.20244
O32 0.11128 -0.18282 0.04342
O33 -0.03878 0.02638 0.05145
O34 -0.10891 -0.01461 -0.00992
O35 -0.03086 0.37814 -0.20910
O36 0.03101 -0.02715 0.11350
K1 -0.02087 -0.02696 0.03233
K2 0.02087 0.02696 -0.03233
K3 0.03550 -0.05529 -0.00643
K4 -0.03550 0.05529 0.00643
Rb1 0.01895 0.04146 -0.01222
Rb2 0.02633 0.02978 -0.06190
Rb3 -0.02633 -0.02978 0.06190
Rb4 -0.01895 -0.04146 0.01222
Ta1 0.22208 0.37040 -0.19339
Ta2 0.10168 0.57668 0.09086
Ta3 -0.10168 -0.57668 -0.09086
Ta4 -0.04827 -0.59500 0.06836
Ta5 0.04827 0.59500 -0.06836
Ta6 0.23628 0.35068 0.25274
Ta7 -0.25565 -0.34764 -0.20756
Ta8 -0.22208 -0.37040 0.19339
Ta9 0.16847 0.37474 -0.01456
Ta10 0.25565 0.34764 0.20756
Ta11 -0.23628 -0.35068 -0.25274
Ta12 -0.16847 -0.37474 0.01456
Au1 -0.02778 -0.01389 -0.00904
Au2 0.02778 0.01389 0.00904
Au3 -0.00396 -0.03760 0.01251
Au4 0.00396 0.03760 -0.01251
```

For the strain xx, ε∞ xx has the slope (4.027185 − 3.994133)/0.02 = 1.6526. The slope of the inverse is −ε∞⁻¹ (slope) ε∞⁻¹. Here and for the indices, ε∞ is the unstrained one of the permittivity's run, from a mesh of 3×3×2, whose xx, yy, zz, yz, xz and xy are 4.0099, 3.9002, 3.9326, 0.0188, -0.0236, 0.0367. With the light's pairs xx, yy, zz, yz, xz and xy as rows and the strains as columns, and averaged over the symmetry, p with the atoms held is:

```
-0.103   0.038   0.057   0.015  -0.003   0.014
 0.072  -0.095   0.063   0.016   0.003   0.004
 0.074   0.022  -0.093   0.010  -0.010   0.024
 0.000  -0.017  -0.007  -0.065  -0.005   0.011
-0.002   0.023   0.006  -0.003  -0.043   0.001
-0.002  -0.036  -0.014   0.019   0.006  -0.052
```

The strain's forces shift the atoms by the inverse of the force constants times those forces, and the Raman tensors turn the shifts into a further change of ε∞, 4π/V times their product. That adds:

```
 0.076   0.109   0.063  -0.017   0.017  -0.044
 0.091   0.149   0.057  -0.014   0.048  -0.025
 0.101   0.111   0.126  -0.029  -0.007  -0.047
 0.018   0.023  -0.004   0.016   0.015   0.012
 0.004  -0.013  -0.012  -0.014   0.032   0.017
 0.003   0.005   0.036   0.009   0.010   0.022
```

So the whole tensor is:

```
-0.027   0.147   0.120  -0.002   0.015  -0.029
 0.163   0.054   0.120   0.002   0.050  -0.021
 0.175   0.132   0.033  -0.019  -0.016  -0.022
 0.018   0.007  -0.011  -0.048   0.010   0.023
 0.003   0.010  -0.006  -0.016  -0.011   0.019
 0.001  -0.032   0.022   0.028   0.016  -0.029
```

The strain xx was repeated from a mesh of 4×3×3, which returned these values of ε∞ for its two senses:

```
4.027915 3.890409 3.921747 0.019138 -0.023506 0.037765
3.994913 3.912469 3.944754 0.019389 -0.023942 0.037123
```

Its largest entry is p₃₁ = 0.175. The tests of the frequencies move the ions' part by up to 0.0002, and the Raman tensors' error by up to 0.0024. That repeat moves its column by up to 0.0002. In quadrature, and rounded up, that is ±0.003. The cutoff and the size of the strains weren't tested.

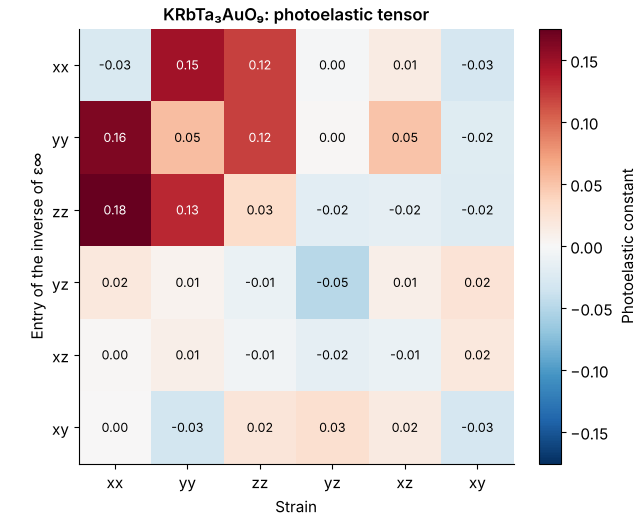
The photoelastic constants of ordering F1-1 (P-1), with the atoms free: the change of each entry of the inverse of ε∞ for each strain.

The same stresses and forces give the elastic constants in GPa, with the atoms free:

```
139.2   62.7   68.0    1.2   -6.1    8.7
 62.7  121.9   81.3  -15.0  -12.9   24.9
 68.0   81.3  135.8    8.5   -9.5   12.6
  1.2  -15.0    8.5   37.6    2.0   -9.2
 -6.1  -12.9   -9.5    2.0   43.6    3.2
  8.7   24.9   12.6   -9.2    3.2   30.8
```

Their inverse gives the strains for a pressure of 1 GPa as -0.3592, -0.6553, -0.2634, 0.0218, -0.3600, 0.7830%. Through p, ε∞ then changes by 0.02361, 0.02435 and 0.02637 along x, y and z, and over 2n that is 0.00589, 0.00617 and 0.00665 in the index for each GPa.

Sound bends light in proportion to n⁶p²/ρv³. The density ρ is 7182 kg/m³, and the speed v of a compression along each axis, taken as √(C/ρ) with that axis's own constant, is 4402, 4120 and 4348 m/s. With the light's polarisation as rows and the sound's direction as columns, the figures in 10⁻¹⁵ s³/kg are:

```
0.08  2.77  1.58
2.58  0.34  1.44
3.05  2.12  0.11
```

That leaves out the coupling to shear waves along an axis of low symmetry.

The error bars are numerical, and rounded up. They leave out the functional's own error, which is usually the larger, and all effects of temperature.

These are this log's own runs. The modes and the unstrained crystal's tensors are from those of the earlier logs, whose wall times name their builds.

```
Our DFT code, r²SCAN+rVV10, the stress and forces of a strained cell: 60 atoms (P-1 at rest), 4×3×3 k-points, 500 eV, 9 s (median of 12 runs) on one NVIDIA H100 GPU
Our DFT code, r²SCAN, ε∞ of a strained cell: 60 atoms (P-1 at rest), 3×3×2 k-points, 500 eV, 172 s (median of 12 runs) on one NVIDIA H100 GPU; the unmoved cell's ε∞ took 5 s, but in a newer build
Our DFT code, r²SCAN, ε∞ of a strained cell, from a finer mesh: 60 atoms (P-1 at rest), 4×3×3 k-points, 500 eV, 5.5 min (median of 2 runs) on one NVIDIA H100 GPU
```
